# The orderings of Y3Ga5B8O24 on framework F3

The nominal charges in Y3Ga5B8O24 are Y +3, Ga +3, B +3 and O -2. This lists ways in which its elements can be arranged on one framework, each relaxed, atoms and cell together. These energies come from a learned interatomic potential, not from DFT, and are for static structures at zero pressure.

Framework F3 was taken from state S12. In its cell of 40 atoms, Ga and Y share sites, which gives 56 arrangements. With the shared sites taken as alike it has space group P1, and 2 symmetry operations map the cell on itself. Symmetry leaves 28 distinct ones, and all were relaxed.

The mean cell, in Å and degrees: a 4.657, b 8.138, c 10.728, α 102.3, β 91.1, γ 90.7
Its other atoms, in fractional coordinates:
B 0.986 0.637 0.374
B 0.006 0.101 0.877
B 0.989 0.908 0.132
B 0.992 0.368 0.635
B 0.478 0.137 0.374
B 0.504 0.602 0.874
B 0.483 0.407 0.133
B 0.498 0.867 0.636
O 0.845 0.492 0.379
O 0.790 0.867 0.637
O 0.276 0.636 0.369
O 0.154 0.236 0.867
O 0.841 0.782 0.376
O 0.149 0.958 0.886
O 0.695 0.905 0.126
O 0.836 0.223 0.628
O 0.136 0.055 0.139
O 0.855 0.511 0.634
O 0.131 0.764 0.132
O 0.212 0.608 0.879
O 0.332 0.999 0.380
O 0.639 0.456 0.881
O 0.762 0.130 0.367
O 0.661 0.736 0.870
O 0.341 0.282 0.379
O 0.714 0.103 0.882
O 0.191 0.402 0.128
O 0.345 0.721 0.630
O 0.630 0.263 0.131
O 0.284 0.366 0.637
O 0.627 0.554 0.137
O 0.357 0.009 0.636
The shared sites:
1 0.485 0.774 0.256
2 0.012 0.740 0.760
3 0.489 0.028 0.013
4 0.494 0.503 0.508
5 0.984 0.272 0.256
6 0.509 0.239 0.758
7 0.985 0.530 0.013
8 0.991 0.002 0.508

Each line gives the elements on the shared sites in that order, the space group before relaxing if it isn't P1, the number of arrangements that symmetry makes the same as this one, the relaxed volume in Å³/atom, and the energy in meV per atom above the lowest state of Y3Ga5B8O24 that the search found. 

Ga Ga Ga Ga Y Y Ga Y, ×2, 9.99, +65.1
Ga Ga Y Ga Ga Y Y Ga, ×2, 9.85, +48.4
Ga Y Y Ga Y Ga Ga Ga, ×2, 10.11, +66.3
Ga Ga Y Y Ga Ga Y Ga, ×2, 9.70, +28.2
Ga Ga Ga Y Y Ga Ga Y, ×2, 9.88, +42.7
Ga Ga Y Y Ga Y Ga Ga, ×2, 9.90, +48.9
Ga Ga Y Y Ga Ga Ga Y, ×2, 9.75, +24.9
Ga Ga Ga Y Y Y Ga Ga, ×2, 9.94, +73.6
Ga Y Ga Y Ga Y Ga Ga, ×2, 9.88, +68.0
Ga Ga Ga Y Y Ga Y Ga, ×2, 10.13, +49.4
Ga Ga Ga Ga Y Y Y Ga, ×2, 9.97, +64.1
Ga Ga Y Ga Ga Y Ga Y, ×2, 10.18, +49.5
Y Ga Y Ga Y Ga Ga Ga, ×2, 9.80, +60.7
Y Ga Ga Y Y Ga Ga Ga, ×2, 9.86, +62.0
Ga Ga Ga Y Ga Y Ga Y, ×2, 9.81, +52.6
Ga Ga Y Y Y Ga Ga Ga, ×2, 10.02, +46.8
Ga Y Y Y Ga Ga Ga Ga, ×2, 9.99, +50.0
Ga Y Ga Ga Y Ga Ga Y, ×2, 9.96, +65.9
Ga Ga Y Ga Y Ga Y Ga, ×2, 9.85, +48.4
Ga Y Y Ga Ga Y Ga Ga, ×2, 9.94, +56.8
Ga Ga Y Ga Y Y Ga Ga, ×2, 9.97, +64.1
Y Ga Ga Ga Y Y Ga Ga, ×2, 10.00, +60.1
Ga Ga Y Ga Y Ga Ga Y, ×2, 9.84, +45.8
Y Ga Y Ga Ga Y Ga Ga, ×2, 10.03, +66.1
Ga Y Y Ga Ga Ga Ga Y, ×2, 9.85, +45.8
Ga Y Ga Ga Y Y Ga Ga, ×2, 10.12, +58.5
Ga Y Ga Y Y Ga Ga Ga, ×2, 10.13, +71.9
Y Ga Y Y Ga Ga Ga Ga, ×2, 9.89, +50.1

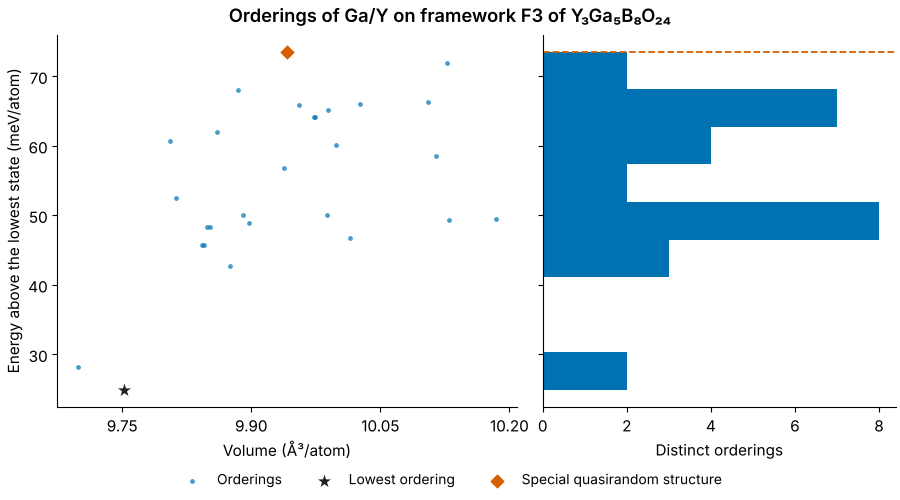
The 28 distinct orderings of Ga/Y in the 40-atom cell of framework F3 lie from +24.9 to +73.6 meV/atom once relaxed. The special quasirandom structure lies at +73.6. The mean over all arrangements is +54.8.
